# Photoelasticity: Ga3CoCl6, polymorph S1

The nominal charges in Ga3CoCl6 are Ga +1, Co +3 and Cl -1.

The modes are from r²SCAN+rVV10, and the response to a field from r²SCAN, in our DFT code.

A strain changes the refractive indices. The photoelastic tensor p is the slope of the inverse of ε∞ against the strain.

The relaxed cell was strained in each of the six ways, in both senses, with the atoms held at their fractional places. The stress in GPa, positive in tension, and the forces in eV/Å are from r²SCAN+rVV10 on a mesh of 5×5×5 k-points. ε∞ is from r²SCAN on a mesh of 4×4×4. Shears are engineering strains, and tensors are listed as xx, yy, zz, yz, xz and xy. Our DFT code returned:

```
strain xx +1%
stress 1.1400 0.3099 0.2971 0.1039 0.1102 0.0007
ε∞ 5.016318 4.977498 4.400062 -0.000593 0.000372 0.000251
Cl1 -0.07393 -0.02303 0.00840
Cl2 0.06305 -0.03413 0.02054
Cl3 0.01975 0.00590 0.01244
Cl4 0.04885 -0.01365 -0.01805
Cl5 -0.05379 0.02354 -0.01881
Cl6 -0.10568 -0.02076 -0.03089
Co1 -0.02234 -0.00385 -0.00624
Ga1 0.02343 0.03798 0.01327
Ga2 0.02194 0.01147 0.01849
Ga3 0.07872 0.01653 0.00087

strain xx -1%
stress -1.2450 -0.3408 -0.3251 -0.1125 -0.1245 0.0007
ε∞ 4.964469 5.001947 4.428472 0.000811 -0.000236 -0.000083
Cl1 0.08135 0.02655 -0.00703
Cl2 -0.06635 0.03637 -0.02116
Cl3 -0.02055 -0.00508 -0.01261
Cl4 -0.04877 0.01576 0.01599
Cl5 0.05879 -0.02353 0.01990
Cl6 0.12239 0.02019 0.02983
Co1 0.02261 0.00388 0.01300
Ga1 -0.03148 -0.04320 -0.01459
Ga2 -0.02263 -0.01511 -0.02231
Ga3 -0.09536 -0.01582 -0.00102

strain yy +1%
stress 0.3090 1.1409 0.2971 -0.1021 -0.1125 0.0007
ε∞ 4.977562 5.016253 4.400063 0.000619 -0.000293 -0.000128
Cl1 -0.02579 -0.00786 0.01936
Cl2 0.01432 -0.03780 0.00674
Cl3 0.00315 0.09555 0.01527
Cl4 0.06320 -0.02742 -0.02728
Cl5 0.03344 0.09359 -0.02606
Cl6 0.01776 -0.05574 -0.01439
Co1 0.02237 0.00377 -0.00625
Ga1 -0.04469 0.01179 0.00826
Ga2 -0.05537 -0.05434 0.00310
Ga3 -0.02839 -0.02153 0.02127

strain yy -1%
stress -0.3418 -1.2440 -0.3251 0.1144 0.1221 0.0007
ε∞ 5.002013 4.964404 4.428472 -0.000781 0.000310 0.000196
Cl1 0.02612 0.00724 -0.01997
Cl2 -0.01577 0.03866 -0.00640
Cl3 -0.00419 -0.10524 -0.01443
Cl4 -0.06856 0.03132 0.02764
Cl5 -0.04088 -0.10207 0.02422
Cl6 -0.01890 0.05787 0.01385
Co1 -0.02256 -0.00397 0.01301
Ga1 0.04975 -0.01614 -0.01093
Ga2 0.06386 0.06107 -0.00314
Ga3 0.03113 0.03126 -0.02386

strain zz +1%
stress 0.2971 0.2971 1.3481 0.0000 0.0000 0.0000
ε∞ 4.978256 4.978256 4.424094 0.000000 0.000000 -0.000001
Cl1 -0.01679 -0.02416 0.11745
Cl2 0.02932 -0.00246 0.11745
Cl3 -0.01253 0.02662 0.11745
Cl4 0.02046 0.00898 -0.05645
Cl5 -0.01800 0.01323 -0.05645
Cl6 -0.00246 -0.02220 -0.05645
Co1 0.00000 0.00000 -0.07870
Ga1 0.03128 0.01239 -0.03476
Ga2 -0.02637 0.02089 -0.03476
Ga3 -0.00491 -0.03328 -0.03476

strain zz -1%
stress -0.3251 -0.3251 -1.4807 0.0000 0.0000 0.0000
ε∞ 5.001510 5.001510 4.404193 0.000000 0.000000 -0.000001
Cl1 0.01464 0.02602 -0.13338
Cl2 -0.02985 -0.00033 -0.13338
Cl3 0.01521 -0.02569 -0.13338
Cl4 -0.02085 -0.00922 0.05653
Cl5 0.01841 -0.01345 0.05653
Cl6 0.00244 0.02267 0.05653
Co1 0.00000 0.00000 0.08582
Ga1 -0.03436 -0.01325 0.04825
Ga2 0.02865 -0.02313 0.04825
Ga3 0.00571 0.03638 0.04825

strain yz +2%
stress 0.2043 -0.2394 -0.0324 0.8112 0.0148 -0.2353
ε∞ 4.988202 4.994467 4.415666 0.028825 -0.004782 -0.006772
Cl1 -0.00135 0.03802 -0.05023
Cl2 0.00648 0.01975 0.00361
Cl3 -0.01247 0.02005 0.04431
Cl4 -0.00187 -0.06934 0.02523
Cl5 -0.00933 -0.03700 0.03769
Cl6 0.01927 -0.04286 -0.05698
Co1 -0.00574 -0.13014 0.00401
Ga1 0.02719 0.07924 -0.05614
Ga2 -0.00537 0.03951 0.04268
Ga3 -0.01681 0.08277 0.00582

strain yz -2%
stress -0.2283 0.1938 -0.0320 -0.7896 0.0148 0.2340
ε∞ 4.993438 4.989249 4.415685 -0.029538 0.004545 0.006753
Cl1 0.00243 -0.03632 0.04809
Cl2 -0.00583 -0.01936 -0.00656
Cl3 0.01376 -0.02267 -0.04382
Cl4 -0.00089 0.06248 -0.01800
Cl5 0.00791 0.03591 -0.03605
Cl6 -0.02257 0.04531 0.05990
Co1 0.00057 0.12619 0.00396
Ga1 -0.02445 -0.06745 0.04745
Ga2 0.00682 -0.03914 -0.04452
Ga3 0.02227 -0.08495 -0.01046

strain xz +2%
stress 0.2121 -0.2465 -0.0319 -0.0108 0.7856 0.2171
ε∞ 4.998612 4.984048 4.415674 0.005019 0.029299 -0.002604
Cl1 0.01525 0.00426 -0.02297
Cl2 0.03078 0.01210 0.05376
Cl3 0.03055 -0.00724 -0.03310
Cl4 -0.03151 -0.00795 0.05532
Cl5 -0.05727 -0.01545 -0.04312
Cl6 -0.05392 0.01434 -0.00635
Co1 -0.12558 0.00513 0.00394
Ga1 0.05684 0.02511 0.01979
Ga2 0.08610 -0.00860 0.03050
Ga3 0.04876 -0.02169 -0.05778

strain xz -2%
stress -0.2577 0.2225 -0.0324 -0.0108 -0.8152 -0.2158
ε∞ 4.985105 4.997591 4.415676 -0.004308 -0.029064 0.002623
Cl1 -0.01452 -0.00371 0.02204
Cl2 -0.03427 -0.01204 -0.05388
Cl3 -0.03080 0.00716 0.02954
Cl4 0.03196 0.00870 -0.05470
Cl5 0.06514 0.01760 0.04934
Cl6 0.05309 -0.01174 0.01129
Co1 0.13075 -0.00117 0.00403
Ga1 -0.05858 -0.02612 -0.02122
Ga2 -0.09739 0.00370 -0.03877
Ga3 -0.04538 0.01761 0.05231

strain xy +2%
stress -0.0317 -0.0356 -0.0136 -0.2382 0.2210 0.8637
ε∞ 4.990798 4.991706 4.414777 -0.000664 -0.001559 0.037922
Cl1 -0.05366 -0.06060 0.00957
Cl2 -0.07888 0.04339 0.00656
Cl3 0.02228 0.00559 -0.01506
Cl4 -0.03388 0.14910 0.01317
Cl5 0.05671 0.06396 -0.01592
Cl6 -0.05394 0.03061 0.00303
Co1 -0.00782 0.04511 0.00302
Ga1 0.06683 -0.11373 0.02146
Ga2 0.02978 -0.09802 -0.01610
Ga3 0.05258 -0.06542 -0.00972

strain xy -2%
stress -0.0318 -0.0356 -0.0134 0.2309 -0.2117 -0.8694
ε∞ 4.991450 4.991060 4.414768 0.000549 0.001255 -0.038393
Cl1 0.05726 0.06194 -0.00964
Cl2 0.07265 -0.03663 -0.00453
Cl3 -0.02198 -0.00796 0.01520
Cl4 0.02647 -0.14049 -0.01231
Cl5 -0.06071 -0.07290 0.01486
Cl6 0.04968 -0.02846 -0.00239
Co1 0.00765 -0.04475 0.00301
Ga1 -0.06663 0.10137 -0.02338
Ga2 -0.01523 0.10257 0.01391
Ga3 -0.04915 0.06532 0.00527
```

For the strain xx, ε∞ xx has the slope (5.016318 − 4.964469)/0.02 = 2.5924. The slope of the inverse is −ε∞⁻¹ (slope) ε∞⁻¹. Here and for the indices, ε∞ is the unstrained one of the permittivity's run, from a mesh of 4×4×4, whose xx, yy, zz, yz, xz and xy are 5.0120, 5.0120, 4.4259, 0.0000, 0.0000, 0.0000. With the light's pairs xx, yy, zz, yz, xz and xy as rows and the strains as columns, and averaged over the symmetry, p with the atoms held is:

```
-0.103   0.049   0.046   0.005  -0.013   0.001
 0.049  -0.103   0.046  -0.005   0.013  -0.001
 0.073   0.073  -0.051   0.000   0.000   0.000
 0.003  -0.003   0.000  -0.066  -0.011   0.001
-0.001   0.001   0.000   0.011  -0.066   0.003
-0.001   0.001   0.000   0.013   0.005  -0.076
```

The strain's forces shift the atoms by the inverse of the force constants times those forces, and the Raman tensors turn the shifts into a further change of ε∞, 4π/V times their product. That adds:

```
 0.090   0.065   0.079  -0.012   0.004  -0.003
 0.065   0.090   0.079   0.012  -0.004   0.003
 0.064   0.064   0.190   0.000   0.000   0.000
 0.000   0.000   0.000   0.000   0.000   0.003
-0.003   0.003   0.000   0.000   0.000   0.000
 0.003  -0.003   0.000  -0.004  -0.012   0.013
```

So the whole tensor is:

```
-0.013   0.113   0.125  -0.007  -0.010  -0.002
 0.113  -0.013   0.125   0.007   0.010   0.002
 0.137   0.137   0.139   0.000   0.000   0.000
 0.003  -0.003   0.000  -0.066  -0.011   0.005
-0.005   0.005   0.000   0.011  -0.066   0.003
 0.002  -0.002   0.000   0.010  -0.007  -0.063
```

The strain xx was repeated from a mesh of 5×5×5, which returned these values of ε∞ for its two senses:

```
5.034416 4.995488 4.409754 -0.000588 0.000441 0.000305
4.982895 5.020485 4.438363 0.000813 -0.000310 -0.000140
```

Its largest entry is p₃₃ = 0.139. The entries with the atoms held miss the crystal's symmetry by up to 0.0000, the tests of the frequencies move the ions' part by up to 0.0006, and the Raman tensors' error by up to 0.0019. That repeat moves its column by up to 0.0011. In quadrature, and rounded up, that is ±0.003. The cutoff and the size of the strains weren't tested.

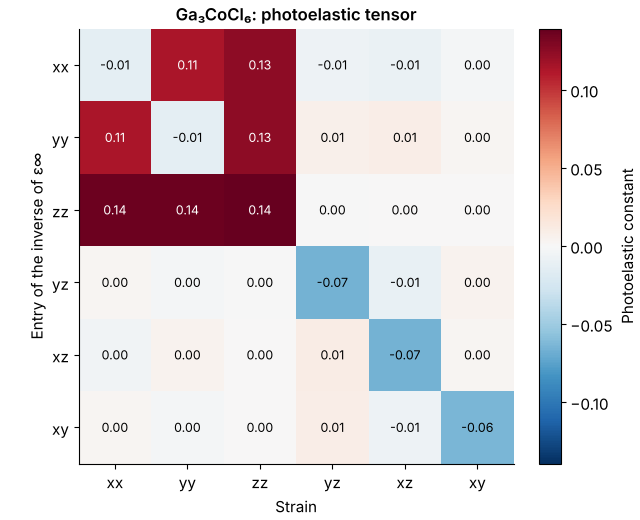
The photoelastic constants of polymorph S1 of Ga3CoCl6, with the atoms free: the change of each entry of the inverse of ε∞ for each strain.

The same stresses and forces give the elastic constants in GPa, with the atoms free:

```
 75.9   24.5   14.8   10.1    2.7    0.0
 24.5   75.9   14.8  -10.1   -2.7    0.0
 14.8   14.8   61.6    0.0    0.0    0.0
 10.1  -10.1    0.0   26.2    0.0   -2.7
  2.7   -2.7    0.0    0.0   26.2   10.1
  0.0    0.0    0.0   -2.7   10.1   25.7
```

Their inverse gives the strains for a pressure of 1 GPa as -0.8147, -0.8147, -1.2308, 0.0000, 0.0000, 0.0000%. Through p, ε∞ then changes by 0.05911, 0.05911 and 0.07728 along x, y and z, and over 2n that is 0.01320, 0.01320 and 0.01837 in the index for each GPa.

Sound bends light in proportion to n⁶p²/ρv³. The density ρ is 3767 kg/m³, and the speed v of a compression along each axis, taken as √(C/ρ) with that axis's own constant, is 4488, 4488 and 4045 m/s. With the light's polarisation as rows and the sound's direction as columns, the figures in 10⁻¹⁵ s³/kg are:

```
0.06  4.74  7.89
4.74  0.06  7.89
4.78  4.78  6.74
```

That leaves out the coupling to shear waves along an axis of low symmetry.

The error bars are numerical, and rounded up. They leave out the functional's own error, which is usually the larger, and all effects of temperature.

These are this log's own runs. The modes and the unstrained crystal's tensors are from those of the earlier logs, whose wall times name their builds.

```
Our DFT code, r²SCAN+rVV10, the stress and forces of a strained cell: 10 atoms (R3 at rest), 5×5×5 k-points, 500 eV, 72 s (median of 6 runs) on 16 CPU threads (Intel(R) Xeon(R) Processor @ 2.50GHz)
Our DFT code, r²SCAN, ε∞ of a strained cell: 10 atoms (R3 at rest), 4×4×4 k-points, 500 eV, 3.4 min (median of 12 runs) on 16 CPU threads (Intel(R) Xeon(R) Processor @ 2.50GHz); the unmoved cell's ε∞ took 10 s, but in a newer build
Our DFT code, r²SCAN+rVV10, the stress and forces of a strained cell: 10 atoms (R3 at rest), 5×5×5 k-points, 500 eV, 36 s (median of 6 runs) on 16 CPU threads (Intel(R) Xeon(R) Processor)
Our DFT code, r²SCAN, ε∞ of a strained cell, from a finer mesh: 10 atoms (R3 at rest), 5×5×5 k-points, 500 eV, 5.4 min (median of 2 runs) on 16 CPU threads (Intel(R) Xeon(R) Processor @ 2.50GHz)
```
